# Phonon polaritons: K3AgSe2O6, polymorph F2

The nominal charges in K3AgSe2O6 are K +1, Ag +1, Se +4 and O -2.

The state of this polymorph that was run is F2-1.

The modes are from r²SCAN+rVV10, and the response to a field from r²SCAN, in our DFT code. The log of the vibrations tells of the occupations.

Light and a polar vibration of the same frequency mix into a phonon polariton. Its wave vector is k = 2πν√ε(ν), where ε(ν) is ε∞ plus each mode's S/(ν₀² − ν²). The strengths S follow from the Born charges and the modes, and are printed in the log of the infrared spectrum.

With ε∞ of 3.056, 2.855 and 2.957 along x, y and z, and without damping, these give the following. A dash marks a negative permittivity, at which no wave travels. Only the diagonal is used, which is approximate in a crystal of this low symmetry.

| cm⁻¹ | ε xx | ε yy | ε zz | k/2π along x, y, z's fields (cm⁻¹) |
| --- | --- | --- | --- | --- |
| 15.4 | 12.43 | 10.91 | 6.51 | 54 51 39 |
| 30.4 | 6.60 | 10.07 | 7.84 | 78 96 85 |
| 45.4 | 7.30 | 11.53 | 2.01 | 123 154 64 |
| 60.4 | 2.72 | -13.98 | 5.44 | 100 – 141 |
| 75.4 | -6.48 | -28.61 | 4.67 | – – 163 |
| 90.4 | 8.84 | -0.77 | 7.02 | 269 – 240 |
| 105.4 | -11.51 | 0.79 | -65.94 | – 94 – |
| 120.4 | 21.83 | 6.94 | 14.18 | 563 317 453 |
| 135.4 | -3.17 | 9.71 | 7.68 | – 422 375 |
| 150.4 | -19.89 | -83.72 | -107.78 | – – – |
| 165.4 | -5.86 | -1.25 | 0.76 | – – 144 |
| 180.4 | -8.42 | -1.55 | -8.68 | – – – |
| 195.4 | -3.30 | -2.60 | 4.68 | – – 423 |
| 210.4 | 1.20 | 1.88 | 30.85 | 230 288 1169 |
| 225.4 | 26.24 | 1.75 | 7.63 | 1155 298 623 |
| 240.4 | 2.54 | 2.24 | 0.43 | 383 360 158 |
| 255.4 | 3.52 | 2.59 | 1.87 | 479 411 349 |
| 270.4 | 6.90 | 2.90 | 3.11 | 710 460 477 |
| 285.4 | 1.25 | 3.03 | 2.37 | 319 497 440 |
| 300.4 | 2.66 | 3.30 | 3.00 | 490 546 520 |
| 315.4 | 3.24 | 3.69 | 3.60 | 568 606 599 |
| 330.4 | 4.27 | 22.18 | 30.12 | 683 1556 1813 |
| 345.4 | 5.11 | 3.32 | 3.11 | 781 630 609 |
| 360.4 | -4.51 | 3.78 | 3.39 | – 701 664 |
| 375.4 | 2.30 | 5.04 | -3.47 | 569 843 – |
| 390.4 | 2.55 | 1.65 | 2.06 | 624 501 560 |
| 405.4 | 3.19 | 4.43 | 3.06 | 724 853 709 |
| 420.4 | 6.07 | 12.78 | 4.79 | 1035 1503 920 |
| 435.4 | 3.20 | -1.52 | 5.96 | 778 – 1063 |
| 450.4 | 3.51 | 1.09 | 1.48 | 844 471 548 |
| 465.4 | 3.80 | 2.52 | 2.59 | 907 738 749 |
| 480.4 | 4.96 | 6.36 | 3.44 | 1070 1211 891 |
| 495.4 | 3.26 | 0.48 | 2.72 | 894 342 817 |
| 510.4 | 3.69 | 1.67 | 3.02 | 981 659 886 |
| 525.4 | 3.91 | 2.07 | 3.18 | 1039 756 937 |
| 540.4 | 4.11 | 2.31 | 3.31 | 1095 821 983 |
| 555.4 | 4.31 | 2.48 | 3.43 | 1153 874 1029 |
| 570.4 | 4.54 | 2.62 | 3.55 | 1215 923 1075 |
| 585.4 | 4.82 | 2.75 | 3.68 | 1286 970 1123 |
| 600.4 | 5.20 | 2.88 | 3.82 | 1369 1019 1173 |
| 615.4 | 5.73 | 3.03 | 3.98 | 1473 1071 1228 |
| 630.4 | 6.59 | 3.23 | 4.19 | 1619 1133 1291 |
| 645.4 | 8.32 | 3.58 | 4.49 | 1862 1221 1367 |
| 660.4 | 14.46 | 4.71 | 5.08 | 2511 1433 1488 |
| 675.4 | -15.36 | -0.73 | 3.91 | – – 1335 |
| 690.4 | 3.10 | 2.33 | 5.45 | 1215 1055 1612 |
| 705.4 | -11.53 | 2.69 | 6.42 | – 1156 1787 |
| 720.4 | 1.14 | 3.34 | 11.49 | 768 1317 2442 |
| 735.4 | 0.22 | 3.83 | -9.26 | 343 1439 – |
| 750.4 | 6.28 | 6.47 | 3.62 | 1881 1909 1428 |
| 765.4 | -9.24 | -5.26 | -2.45 | – – – |
| 780.4 | 0.66 | 2.61 | 51.50 | 636 1261 5600 |
| 795.4 | 0.11 | 1.48 | -0.03 | 259 967 – |
| 810.4 | 0.01 | 1.97 | 2.27 | 69 1139 1221 |
| 825.4 | 0.69 | 1.67 | -2.50 | 687 1068 – |
| 840.4 | 1.18 | 3.24 | 2.33 | 913 1513 1284 |
| 855.4 | 1.43 | 1.80 | 0.46 | 1024 1147 581 |
| 870.4 | 1.62 | 2.05 | 1.08 | 1107 1246 905 |
| 885.4 | 1.76 | 2.17 | 1.40 | 1176 1303 1046 |
| 900.4 | 1.88 | 2.24 | 1.61 | 1234 1349 1141 |
| 915.4 | 1.98 | 2.30 | 1.76 | 1287 1389 1215 |
| 930.4 | 2.06 | 2.35 | 1.88 | 1335 1426 1277 |
| 945.4 | 2.13 | 2.39 | 1.98 | 1380 1461 1330 |
| 960.4 | 2.19 | 2.42 | 2.06 | 1422 1494 1379 |
| 975.4 | 2.25 | 2.45 | 2.13 | 1462 1526 1424 |
| 990.4 | 2.29 | 2.47 | 2.19 | 1500 1557 1465 |
| 1005.4 | 2.34 | 2.49 | 2.24 | 1537 1588 1505 |
| 1020.4 | 2.38 | 2.51 | 2.29 | 1573 1618 1543 |
| 1035.4 | 2.41 | 2.53 | 2.33 | 1608 1647 1579 |
| 1050.4 | 2.44 | 2.55 | 2.36 | 1642 1676 1614 |
| 1065.4 | 2.47 | 2.56 | 2.39 | 1675 1705 1648 |

Where some of the whole tensor's principal values are negative and others positive the crystal is hyperbolic, and guides light on cones. These are the ranges over which the number of negative values stays the same, leaving out those narrower than 3 cm⁻¹:

| From (cm⁻¹) | To (cm⁻¹) | Signs |
| --- | --- | --- |
| 20 | 23 | one principal value negative |
| 102 | 105 | one principal value negative |
| 123 | 126 | one principal value negative |
| 126 | 130 | one principal value negative |
| 132 | 138 | one principal value negative |
| 156 | 160 | one principal value negative |
| 161 | 170 | two negative |
| 172 | 176 | two negative |
| 179 | 187 | one principal value negative |
| 192 | 204 | one principal value negative |
| 212 | 225 | one principal value negative |
| 230 | 239 | one principal value negative |
| 275 | 283 | one principal value negative |
| 331 | 335 | one principal value negative |
| 359 | 364 | one principal value negative |
| 373 | 378 | one principal value negative |
| 385 | 390 | one principal value negative |
| 428 | 438 | one principal value negative |
| 440 | 450 | one principal value negative |
| 485 | 495 | one principal value negative |
| 671 | 691 | one principal value negative |
| 702 | 722 | one principal value negative |
| 730 | 748 | one principal value negative |
| 761 | 775 | two negative |
| 776 | 781 | one principal value negative |
| 781 | 794 | two negative |
| 794 | 800 | one principal value negative |
| 819 | 835 | one principal value negative |
| 843 | 852 | one principal value negative |

A flat face binds a surface polariton near where ε rises through −1, and a small sphere resonates where it rises through −2. Taking each axis as if it were isotropic, and leaving out crossings that lie within 1 cm⁻¹ of a mode with strength along that axis:

| Axis | ε = −1 (cm⁻¹) | ε = −2 (cm⁻¹) |
| --- | --- | --- |
| x | 22, 76, 103, 129, 136, 168, 173, 183, 198, 205, 227, 280, 357, 362, 486, 684, 714, 734, 779, 785, 809 | 22, 103, 129, 136, 168, 173, 182, 196, 205, 279, 357, 362, 683, 712, 733, 776, 782 |
| y | 21, 49, 61, 77, 81, 86, 90, 103, 146, 158, 166, 181, 197, 205, 332, 388, 436, 443, 491, 675, 771, 844 | 21, 49, 77, 81, 86, 90, 103, 146, 157, 164, 180, 196, 205, 332, 387, 435, 442, 489, 674, 769 |
| z | 107, 127, 144, 164, 182, 222, 235, 276, 333, 377, 444, 741, 767, 792, 829, 847 | 107, 127, 164, 182, 221, 233, 332, 376, 443, 740, 766, 790, 826, 845 |

With a break of under 0.5 cm⁻¹ taken as none, the widest band in which ε is under −1 is 759.7–779.0 cm⁻¹ along x, 760.5–771.2 cm⁻¹ along y and 730.3–741.5 cm⁻¹ along z. Such a band can end within 1 cm⁻¹ of a mode, and so at a crossing that the table leaves out.

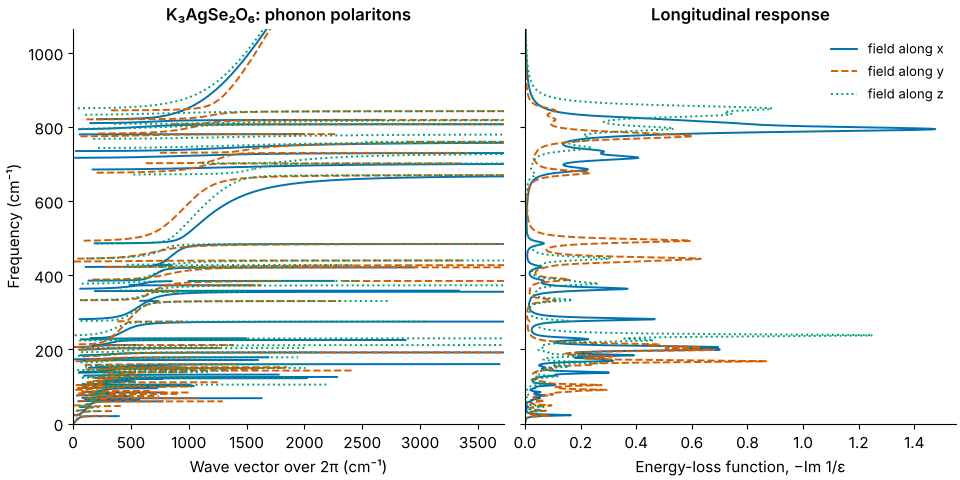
Left: the dispersion of light in polymorph F2 of K3AgSe2O6, without damping, for a field along each Cartesian axis. No wave travels where a curve is missing. Right: the energy-loss function with the assumed widths, which peaks at the longitudinal frequencies.

The widest ranges over which it is hyperbolic without a break, on a grid with steps of 0.18 cm⁻¹, are 760–800, 150–179 and 671–691 cm⁻¹.
